# Thermal expansion and heat capacity: Cs2SrRhCl7, polymorph S1

The nominal charges in Cs2SrRhCl7 are Cs +1, Sr +2, Rh +3 and Cl -1.

The phonons here are calculated in the learned interatomic potential that was used for the structure search.

A harmonic crystal doesn't expand. A real one does because its frequencies change with strain, so that straining it can lower the phonons' free energy at the cost of some elastic energy. Two routes are taken. The first expands to first order about the static structure, which gives every direction. The second finds the least of the free energy over several volumes, which also gives the bulk modulus against temperature, but it keeps the static shape of the cell at each volume. Neither includes the change of frequency that the phonons' own amplitudes bring.

Polymorph S1's values are those of ordering S1 (P2_1, 22 atoms) alone. It stands for 100% of the weight at 300 K, which is its own and that of any other orderings that weren't calculated and are assigned to it. It is periodic, so disorder among the sites isn't included.

## Polymorph S1

The ordering (P2_1, 22 atoms) was taken from DFT and relaxed again in the learned potential, since phonons need a structure at rest in the forces that are used. Its volume went from 29.485 to 29.030 Å³ per atom, a change of −1.5%, and the furthest that an atom moved within the cell was 0.061 Å. The conventional cell is then a = 6.703, b = 7.209 and c = 13.613 Å, with α = 90.0°, β = 103.8° and γ = 90.0°.

The force constants come from moving each of the 22 atoms of the primitive cell by ±0.02 Å along three axes, in a supercell of 198 atoms whose shortest repeat is 18.1 Å. On a mesh of 12×10×6 wave vectors, which avoids Γ, the frequencies reach 10.49 THz and average 4.55 THz. As interpolated, the lowest is imaginary, at 0.04i THz, and the 0.01% of the modes that are imaginary or under 0.1 THz are left out of every sum.

The mesh's modes are spread as follows, per atom of the crystal. Each mode is divided among the elements by their shares of its kinetic energy.

| Frequency (THz) | All | Cl | Sr | Rh | Cs |
| --- | --- | --- | --- | --- | --- |
| 0.00 to 0.35 | 0.0051 | 0.0018 | 0.0006 | 0.0007 | 0.0020 |
| 0.35 to 0.70 | 0.0585 | 0.0219 | 0.0039 | 0.0052 | 0.0275 |
| 0.70 to 1.05 | 0.1341 | 0.0493 | 0.0103 | 0.0106 | 0.0639 |
| 1.05 to 1.40 | 0.1395 | 0.0659 | 0.0132 | 0.0109 | 0.0496 |
| 1.40 to 1.75 | 0.2303 | 0.0608 | 0.0142 | 0.0087 | 0.1466 |
| 1.75 to 2.10 | 0.2211 | 0.0744 | 0.0293 | 0.0105 | 0.1069 |
| 2.10 to 2.45 | 0.2465 | 0.0998 | 0.0286 | 0.0263 | 0.0917 |
| 2.45 to 2.80 | 0.0990 | 0.0582 | 0.0103 | 0.0082 | 0.0223 |
| 2.80 to 3.15 | 0.1090 | 0.0645 | 0.0213 | 0.0110 | 0.0120 |
| 3.15 to 3.50 | 0.1129 | 0.0662 | 0.0288 | 0.0092 | 0.0087 |
| 3.50 to 3.85 | 0.0843 | 0.0523 | 0.0193 | 0.0074 | 0.0054 |
| 3.85 to 4.20 | 0.0778 | 0.0400 | 0.0342 | 0.0027 | 0.0009 |
| 4.20 to 4.55 | 0.0321 | 0.0156 | 0.0149 | 0.0013 | 0.0003 |
| 4.55 to 4.90 | 0.1773 | 0.1675 | 0.0045 | 0.0038 | 0.0015 |
| 4.90 to 5.25 | 0.1328 | 0.1255 | 0.0044 | 0.0019 | 0.0010 |
| 5.25 to 5.59 | 0.1330 | 0.1217 | 0.0037 | 0.0060 | 0.0016 |
| 5.59 to 5.94 | 0.1513 | 0.1395 | 0.0023 | 0.0071 | 0.0024 |
| 5.94 to 6.29 | 0.1699 | 0.1490 | 0.0120 | 0.0086 | 0.0004 |
| 6.29 to 6.64 | 0.0884 | 0.0766 | 0.0100 | 0.0016 | 0.0002 |
| 6.64 to 6.99 | 0.0309 | 0.0271 | 0.0037 | 0.0001 | 0.0001 |
| 6.99 to 7.34 | 0.0208 | 0.0180 | 0.0027 | 0.0001 | 0.0000 |
| 8.39 to 8.74 | 0.0476 | 0.0473 | 0.0000 | 0.0003 | 0.0000 |
| 8.74 to 9.09 | 0.1342 | 0.1323 | 0.0000 | 0.0018 | 0.0001 |
| 9.09 to 9.44 | 0.0864 | 0.0833 | 0.0001 | 0.0029 | 0.0001 |
| 9.44 to 9.79 | 0.0288 | 0.0164 | 0.0000 | 0.0124 | 0.0000 |
| 9.79 to 10.14 | 0.1457 | 0.0770 | 0.0002 | 0.0684 | 0.0000 |
| 10.14 to 10.49 | 0.1028 | 0.0573 | 0.0002 | 0.0452 | 0.0000 |

### Heat capacity and entropy

With x = hν/kT, a mode adds k·x²eˣ/(eˣ − 1)² to the heat capacity, k[x/(eˣ − 1) − ln(1 − e⁻ˣ)] to the entropy, and hν/2 + kT ln(1 − e⁻ˣ) to the free energy. These are averaged over the mesh, and given per atom. The mean square frequency is 29.07 THz², which corresponds to a Debye temperature of (h/k)·√(5⟨ν²⟩/3) = 334 K.

| T (K) | Free energy (meV) | Energy (meV) | Entropy (k) | Cv (k) | Cv (J/(g K)) |
| --- | --- | --- | --- | --- | --- |
| 0 | 28.20 | 28.20 | 0.0000 | 0.0000 | 0.0000 |
| 30 | 27.85 | 28.91 | 0.4091 | 0.7043 | 0.0914 |
| 40 | 27.39 | 29.63 | 0.6497 | 0.9752 | 0.1266 |
| 50 | 26.73 | 30.58 | 0.8935 | 1.2133 | 0.1575 |
| 75 | 24.16 | 33.74 | 1.4810 | 1.6913 | 0.2196 |
| 100 | 20.39 | 37.77 | 2.0171 | 2.0323 | 0.2638 |
| 125 | 15.51 | 42.42 | 2.4979 | 2.2716 | 0.2949 |
| 150 | 9.66 | 47.50 | 2.9278 | 2.4398 | 0.3167 |
| 200 | −4.59 | 58.51 | 3.6612 | 2.6468 | 0.3436 |
| 250 | −21.71 | 70.18 | 4.2652 | 2.7604 | 0.3584 |
| 300 | −41.21 | 82.23 | 4.7749 | 2.8279 | 0.3671 |
| 350 | −62.75 | 94.52 | 5.2143 | 2.8709 | 0.3727 |
| 400 | −86.07 | 106.95 | 5.5997 | 2.8998 | 0.3765 |
| 450 | −110.94 | 119.49 | 5.9424 | 2.9200 | 0.3791 |
| 500 | −137.22 | 132.11 | 6.2509 | 2.9347 | 0.3810 |
| 600 | −193.47 | 157.49 | 6.7878 | 2.9542 | 0.3835 |
| 700 | −253.98 | 183.00 | 7.2442 | 2.9661 | 0.3851 |
| 800 | −318.15 | 208.59 | 7.6408 | 2.9739 | 0.3861 |
| 900 | −385.54 | 234.25 | 7.9914 | 2.9793 | 0.3868 |
| 1000 | −455.78 | 259.94 | 8.3055 | 2.9831 | 0.3873 |

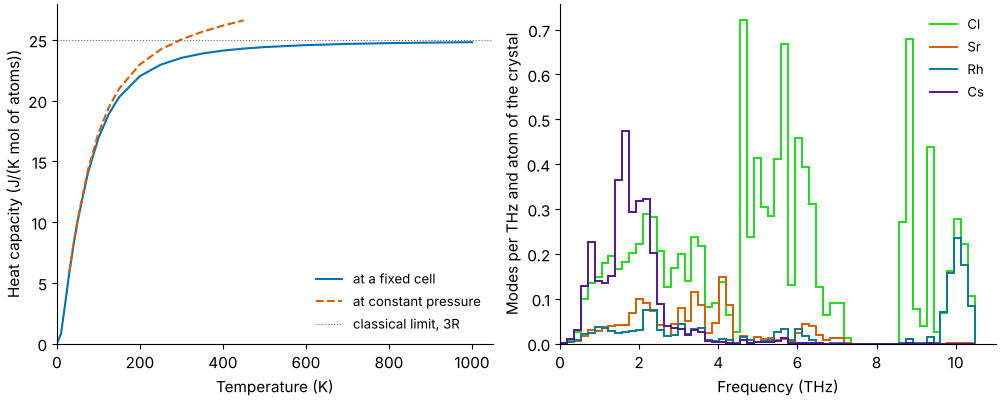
The lattice's heat capacity in S1 (left), and the density of the phonons from which it comes, divided among the elements by their shares of each mode's kinetic energy (right). The curve at constant pressure ends before the strain from warming passes 1.7% in the mean or 3% in one direction.

### Stiffness

The cell was strained by ±0.6% in each of the six Voigt directions, with shears as engineering strains, and its atoms were relaxed each time. x, y and z are the Cartesian axes in which the conventional cell's unit vectors are a = (1.000, 0.000, 0.000), b = (0.000, 1.000, 0.000), c = (−0.239, 0.000, 0.971). Stresses are in GPa, and positive in tension.

| Strain | xx | yy | zz | yz | xz | xy | Energy (meV/atom) | Largest shift (Å) |
| --- | --- | --- | --- | --- | --- | --- | --- | --- |
| +xx | 0.247 | 0.040 | 0.068 | 0.000 | −0.010 | 0.000 | 0.136 | 0.039 |
| −xx | −0.272 | −0.045 | −0.072 | 0.000 | 0.014 | 0.000 | 0.145 | 0.041 |
| +yy | 0.041 | 0.146 | 0.065 | 0.000 | −0.001 | 0.000 | 0.081 | 0.028 |
| −yy | −0.044 | −0.158 | −0.067 | 0.000 | 0.002 | 0.000 | 0.084 | 0.028 |
| +zz | 0.067 | 0.062 | 0.216 | 0.000 | −0.005 | 0.000 | 0.119 | 0.034 |
| −zz | −0.073 | −0.069 | −0.229 | 0.000 | 0.005 | 0.000 | 0.123 | 0.032 |
| +yz | 0.000 | 0.000 | −0.001 | 0.059 | 0.000 | 0.000 | 0.035 | 0.010 |
| −yz | 0.000 | 0.000 | −0.001 | −0.059 | 0.000 | 0.000 | 0.035 | 0.010 |
| +xz | −0.011 | −0.002 | −0.006 | 0.000 | 0.042 | 0.000 | 0.025 | 0.016 |
| −xz | 0.014 | 0.002 | 0.004 | 0.000 | −0.038 | 0.000 | 0.021 | 0.017 |
| +xy | 0.000 | 0.000 | −0.001 | 0.000 | 0.000 | 0.045 | 0.027 | 0.009 |
| −xy | 0.000 | 0.000 | −0.001 | 0.000 | 0.000 | −0.045 | 0.027 | 0.009 |

Each column of the stiffness is the difference between two such stresses over 0.012. So C₁₁ = (0.247 − (−0.272))/0.012 = 43.3 GPa. Making the matrix symmetric and giving it the relaxed structure's symmetry changes no entry by more than 0.1 GPa.

| C (GPa) | xx | yy | zz | yz | xz | xy |
| --- | --- | --- | --- | --- | --- | --- |
| xx | 43.3 | 7.1 | 11.7 | 0.0 | −2.1 | 0.0 |
| yy | 7.1 | 25.3 | 11.0 | 0.0 | −0.3 | 0.0 |
| zz | 11.7 | 11.0 | 37.1 | 0.0 | −0.8 | 0.0 |
| yz | 0.0 | 0.0 | 0.0 | 9.9 | 0.0 | 0.0 |
| xz | −2.1 | −0.3 | −0.8 | 0.0 | 6.7 | 0.0 |
| xy | 0.0 | 0.0 | 0.0 | 0.0 | 0.0 | 7.4 |

Its least eigenvalue is 6.5 GPa, so it resists every strain. Its inverse is the compliance S, and one over the sum of S's upper left nine entries is the static bulk modulus under even pressure, 17.2 GPa.

### Grüneisen parameters

The force constants were calculated again in each of the twelve strained cells. A mode with eigenvector e and angular frequency ω then has γᵢ = −⟨e|∂D/∂εᵢ|e⟩/(2ω²) = −∂ln ω/∂εᵢ, where D is the dynamical matrix, and its volume parameter is the mean of γ along x, y and z. The optical modes at Γ are these. Each tensor is given the relaxed structure's symmetry, since a supercell can have less. Modes within 0.005 THz share their mean. No separate long-range electric term is added to the phonons, so the splitting of longitudinal from transverse optical modes is missing at Γ and rough near it.

| Mode | THz | Mostly | γ xx | γ yy | γ zz | γ volume |
| --- | --- | --- | --- | --- | --- | --- |
| 4 | 0.52 | Cs 64% | −8.12 | 3.16 | 6.46 | 0.50 |
| 5 | 0.82 | Cs 52% | −21.70 | −2.06 | 3.28 | −6.82 |
| 6 | 0.93 | Cl 83% | 1.27 | 7.79 | 9.60 | 6.22 |
| 7 | 0.97 | Cs 43% | 0.37 | 1.33 | 2.70 | 1.47 |
| 8 | 1.16 | Cl 83% | −6.79 | −0.59 | 3.88 | −1.17 |
| 9 | 1.18 | Cl 53% | −4.47 | 6.37 | 6.68 | 2.86 |
| 10 | 1.37 | Cl 45% | −1.02 | 1.58 | 4.53 | 1.69 |
| 11 | 1.40 | Cs 83% | 1.47 | 3.31 | 4.57 | 3.12 |
| 12 | 1.58 | Cs 94% | 0.28 | 2.56 | 2.46 | 1.77 |
| 13 | 1.69 | Cl 41% | −4.69 | 0.43 | 1.33 | −0.98 |
| 14 | 1.69 | Cs 97% | 1.66 | 2.04 | 5.75 | 3.15 |
| 15 | 1.85 | Sr 40% | −2.72 | −0.04 | 0.67 | −0.70 |
| 16 | 1.93 | Cs 57% | 1.58 | 1.19 | 2.09 | 1.62 |
| 17 | 2.03 | Cs 50% | 0.55 | 4.04 | 1.03 | 1.87 |
| 18 | 2.10 | Cs 88% | 1.18 | 1.72 | 4.27 | 2.39 |
| 19 | 2.18 | Cs 69% | 0.37 | 1.58 | 3.36 | 1.77 |
| 20 | 2.22 | Cl 45% | 0.60 | 3.26 | 1.64 | 1.83 |
| 21 | 2.28 | Cl 47% | 0.51 | 2.79 | 2.55 | 1.95 |
| 22 | 2.29 | Cl 44% | 1.12 | 3.10 | 2.00 | 2.07 |
| 23 | 2.30 | Cl 50% | 1.16 | 4.04 | 0.97 | 2.06 |
| 24 | 2.35 | Cl 49% | 0.38 | 1.72 | 1.66 | 1.25 |
| 25 | 2.37 | Cl 54% | 0.44 | 4.01 | 2.68 | 2.38 |
| 26 | 3.06 | Cl 51% | 0.82 | 1.49 | 1.76 | 1.36 |
| 27 | 3.10 | Cl 60% | 1.32 | 2.25 | 1.09 | 1.56 |
| 28 | 3.15 | Cl 99% | −0.04 | 1.32 | 3.66 | 1.65 |
| 29 | 3.17 | Cl 96% | 0.00 | 1.28 | 3.50 | 1.59 |
| 30 | 3.38 | Cl 48% | 0.89 | 1.25 | −0.40 | 0.58 |
| 31 | 3.42 | Cl 51% | 1.78 | 0.64 | 0.94 | 1.12 |
| 32 | 3.50 | Cl 55% | 1.53 | 0.59 | 1.01 | 1.04 |
| 33 | 3.96 | Sr 52% | 0.61 | 1.41 | 1.47 | 1.16 |
| 34 | 4.36 | Sr 68% | 0.62 | 0.55 | 0.85 | 0.67 |
| 35 | 4.54 | Cl 93% | −0.61 | 0.39 | 0.88 | 0.22 |
| 36 | 4.56 | Cl 98% | −0.49 | 0.47 | 1.04 | 0.34 |
| 37 | 4.62 | Cl 97% | 0.20 | 1.61 | 0.45 | 0.76 |
| 38 | 4.67 | Cl 93% | 0.28 | 1.68 | 0.56 | 0.84 |
| 39 | 4.89 | Cl 99% | 1.78 | 0.92 | 1.08 | 1.26 |
| 40 | 4.92 | Cl 98% | 1.70 | 0.88 | 1.10 | 1.22 |
| 41 | 5.17 | Cl 96% | −0.14 | 0.89 | 0.66 | 0.47 |
| 42 | 5.23 | Cl 92% | −0.05 | 0.92 | 0.72 | 0.53 |
| 43 | 5.59 | Cl 94% | 2.44 | 0.34 | 0.74 | 1.17 |
| 44 | 5.63 | Cl 92% | 2.17 | 0.53 | 1.01 | 1.24 |
| 45 | 5.70 | Cl 91% | 0.77 | 0.47 | 0.91 | 0.72 |
| 46 | 5.70 | Cl 91% | 0.77 | 0.47 | 0.91 | 0.72 |
| 47 | 5.98 | Cl 89% | −0.46 | 0.71 | 0.85 | 0.36 |
| 48 | 5.99 | Cl 89% | −0.38 | 0.70 | 0.90 | 0.40 |
| 49 | 6.01 | Cl 91% | 1.41 | 0.07 | 0.94 | 0.81 |
| 50 | 6.14 | Cl 89% | 2.22 | 0.16 | 0.55 | 0.98 |
| 51 | 6.23 | Cl 83% | 1.61 | 0.13 | 0.89 | 0.88 |
| 52 | 6.42 | Cl 90% | 1.16 | 0.50 | 0.89 | 0.85 |
| 53 | 6.53 | Cl 85% | 1.07 | 0.50 | 0.96 | 0.84 |
| 54 | 7.20 | Cl 86% | 0.46 | 0.17 | 0.51 | 0.38 |
| 55 | 8.57 | Cl 100% | 0.60 | 0.13 | 0.06 | 0.26 |
| 56 | 8.57 | Cl 100% | 0.60 | 0.13 | 0.06 | 0.26 |
| 57 | 8.89 | Cl 99% | 0.49 | 0.21 | 0.59 | 0.43 |
| 58 | 8.91 | Cl 97% | 0.48 | 0.23 | 0.73 | 0.48 |
| 59 | 9.43 | Cl 98% | 0.81 | 0.23 | 0.37 | 0.47 |
| 60 | 9.46 | Cl 98% | 0.77 | 0.22 | 0.41 | 0.47 |
| 61 | 9.83 | Rh 52% | 0.76 | 0.24 | 0.04 | 0.35 |
| 62 | 9.86 | Rh 52% | 0.76 | 0.25 | 0.07 | 0.36 |
| 63 | 10.13 | Cl 53% | 0.89 | 0.17 | 0.06 | 0.37 |
| 64 | 10.16 | Cl 53% | 0.90 | 0.18 | 0.09 | 0.39 |
| 65 | 10.20 | Cl 57% | 0.26 | 0.17 | 0.66 | 0.36 |
| 66 | 10.28 | Cl 56% | 0.21 | 0.15 | 0.53 | 0.30 |

Over the whole mesh, with the branches numbered by frequency at each wave vector:

| Branch | Range (THz) | Mean γ | Its standard deviation | Heat capacity at 300 K (k) | Mostly |
| --- | --- | --- | --- | --- | --- |
| 1 | 0.04i to 0.79 | 10.75 | 4.65 | 0.994 | Cs 51% |
| 2 | 0.17 to 0.82 | 6.91 | 3.57 | 0.999 | Cs 54% |
| 3 | 0.27 to 1.07 | 4.05 | 1.81 | 0.999 | Cs 44% |
| 4 | 0.53 to 1.18 | 3.25 | 1.89 | 0.998 | Cs 42% |
| 5 | 0.76 to 1.43 | 2.38 | 1.78 | 0.998 | Cs 42% |
| 6 | 0.88 to 1.50 | 2.53 | 1.06 | 0.997 | Cl 44% |
| 7 | 0.97 to 1.54 | 1.52 | 1.92 | 0.996 | Cl 46% |
| 8 | 1.17 to 1.57 | 1.83 | 2.05 | 0.996 | Cs 49% |
| 9 | 1.20 to 1.63 | 2.00 | 1.12 | 0.995 | Cs 59% |
| 10 | 1.35 to 1.70 | 1.80 | 1.18 | 0.995 | Cs 61% |
| 11 | 1.41 to 1.77 | 1.87 | 0.77 | 0.994 | Cs 62% |
| 12 | 1.53 to 1.84 | 2.00 | 0.39 | 0.994 | Cs 68% |
| 13 | 1.60 to 1.92 | 1.68 | 0.56 | 0.993 | Cs 53% |
| 14 | 1.67 to 1.99 | 0.81 | 0.72 | 0.993 | Cl 42% |
| 15 | 1.71 to 2.08 | 1.26 | 0.67 | 0.992 | Cs 49% |
| 16 | 1.79 to 2.12 | 1.53 | 0.52 | 0.992 | Cs 53% |
| 17 | 1.93 to 2.18 | 1.68 | 0.34 | 0.991 | Cs 49% |
| 18 | 1.98 to 2.21 | 1.45 | 0.48 | 0.991 | Cs 45% |
| 19 | 2.05 to 2.27 | 1.69 | 0.27 | 0.990 | Cs 42% |
| 20 | 2.09 to 2.33 | 1.65 | 0.36 | 0.990 | Cs 42% |
| 21 | 2.18 to 2.40 | 1.56 | 0.52 | 0.989 | Cs 40% |
| 22 | 2.21 to 2.50 | 1.46 | 0.47 | 0.988 | Cl 44% |
| 23 | 2.28 to 2.55 | 1.84 | 0.21 | 0.988 | Cl 54% |
| 24 | 2.36 to 2.67 | 1.45 | 0.31 | 0.987 | Cl 58% |
| 25 | 2.39 to 2.87 | 1.86 | 0.31 | 0.985 | Cl 59% |
| 26 | 2.75 to 3.09 | 1.64 | 0.40 | 0.982 | Cl 66% |
| 27 | 2.91 to 3.20 | 1.33 | 0.18 | 0.980 | Cl 59% |
| 28 | 2.98 to 3.35 | 1.21 | 0.19 | 0.979 | Cl 50% |
| 29 | 3.19 to 3.53 | 1.14 | 0.37 | 0.976 | Cl 60% |
| 30 | 3.27 to 3.57 | 1.25 | 0.22 | 0.975 | Cl 64% |
| 31 | 3.43 to 3.85 | 1.24 | 0.15 | 0.973 | Cl 60% |
| 32 | 3.49 to 3.98 | 1.26 | 0.18 | 0.971 | Cl 66% |
| 33 | 3.95 to 4.24 | 1.05 | 0.10 | 0.965 | Cl 50% |
| 34 | 4.11 to 4.35 | 0.83 | 0.20 | 0.963 | Sr 55% |
| 35 | 4.54 to 4.67 | 0.57 | 0.24 | 0.956 | Cl 96% |
| 36 | 4.55 to 4.68 | 0.61 | 0.24 | 0.956 | Cl 96% |
| 37 | 4.62 to 4.78 | 0.63 | 0.14 | 0.954 | Cl 93% |
| 38 | 4.65 to 4.84 | 0.65 | 0.16 | 0.953 | Cl 93% |
| 39 | 4.90 to 5.11 | 1.27 | 0.05 | 0.949 | Cl 95% |
| 40 | 4.91 to 5.12 | 1.22 | 0.02 | 0.948 | Cl 94% |
| 41 | 5.17 to 5.29 | 0.49 | 0.03 | 0.944 | Cl 95% |
| 42 | 5.21 to 5.31 | 0.52 | 0.04 | 0.943 | Cl 92% |
| 43 | 5.39 to 5.60 | 0.83 | 0.20 | 0.937 | Cl 91% |
| 44 | 5.40 to 5.62 | 0.85 | 0.19 | 0.937 | Cl 90% |
| 45 | 5.55 to 5.70 | 0.81 | 0.11 | 0.934 | Cl 92% |
| 46 | 5.55 to 5.74 | 0.84 | 0.13 | 0.934 | Cl 92% |
| 47 | 5.72 to 5.99 | 0.72 | 0.25 | 0.930 | Cl 92% |
| 48 | 5.74 to 6.01 | 0.70 | 0.23 | 0.929 | Cl 91% |
| 49 | 6.02 to 6.19 | 0.67 | 0.16 | 0.925 | Cl 88% |
| 50 | 6.04 to 6.21 | 0.72 | 0.17 | 0.924 | Cl 88% |
| 51 | 6.17 to 6.38 | 0.67 | 0.10 | 0.920 | Cl 85% |
| 52 | 6.24 to 6.42 | 0.68 | 0.13 | 0.919 | Cl 87% |
| 53 | 6.41 to 6.77 | 0.68 | 0.10 | 0.914 | Cl 86% |
| 54 | 6.71 to 7.20 | 0.44 | 0.04 | 0.902 | Cl 87% |
| 55 | 8.57 to 8.79 | 0.34 | 0.04 | 0.853 | Cl 99% |
| 56 | 8.58 to 8.81 | 0.34 | 0.04 | 0.853 | Cl 99% |
| 57 | 8.81 to 8.94 | 0.44 | 0.02 | 0.848 | Cl 99% |
| 58 | 8.81 to 8.95 | 0.44 | 0.02 | 0.848 | Cl 98% |
| 59 | 9.24 to 9.43 | 0.40 | 0.03 | 0.833 | Cl 97% |
| 60 | 9.29 to 9.46 | 0.39 | 0.03 | 0.832 | Cl 96% |
| 61 | 9.66 to 9.98 | 0.33 | 0.03 | 0.817 | Cl 51% |
| 62 | 9.69 to 10.01 | 0.33 | 0.03 | 0.816 | Cl 50% |
| 63 | 9.99 to 10.16 | 0.35 | 0.02 | 0.809 | Cl 55% |
| 64 | 10.00 to 10.20 | 0.34 | 0.02 | 0.808 | Cl 54% |
| 65 | 10.15 to 10.48 | 0.36 | 0.01 | 0.802 | Cl 56% |
| 66 | 10.16 to 10.49 | 0.36 | 0.02 | 0.801 | Cl 56% |

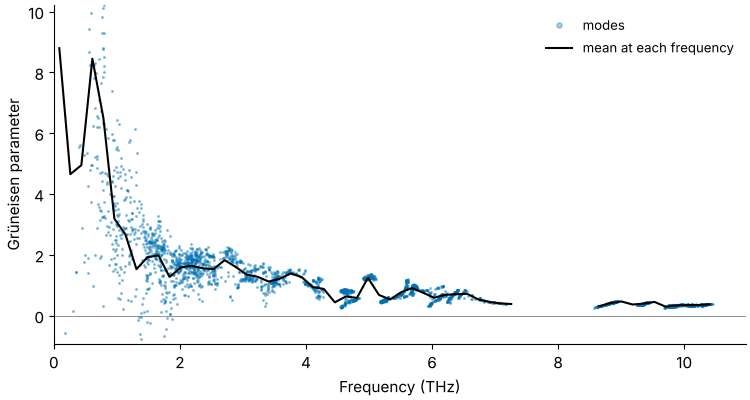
The volume Grüneisen parameters of 2,500 modes of S1 picked at random from the mesh, of which 30 lie outside the plot. A positive one softens as the crystal swells. Modes with a negative one hold 1.4% of the heat capacity at 300 K.

### Expansion to first order

Warming at a fixed cell builds up a thermal pressure, positive in compression, whose slope with temperature is Σ c·γᵢ/V over the modes, where c is a mode's heat capacity. Letting the cell yield turns that into α = S·Σ c·γ/V. At 300 K, Cv = 2.8279 k per atom and V = 29.030 Å³ per atom, so Cv/V = 1.3450 MPa/K.

| Direction | γ, weighted by heat capacity | Thermal pressure's slope (MPa/K) | α (10⁻⁶/K) |
| --- | --- | --- | --- |
| xx | 0.880 | 1.184 | 1.42 |
| yy | 1.617 | 2.175 | 66.33 |
| zz | 1.770 | 2.381 | 42.49 |
| yz | 0.000 | 0.000 | 0.00 |
| xz | −0.418 | −0.562 | −76.11 |
| xy | 0.000 | 0.000 | 0.00 |

The first three add up to a volume coefficient of 110.2×10⁻⁶/K, and the shears are engineering strains. The tensor's principal values are −21.3, 65.2, 66.3×10⁻⁶/K. Zero-point motion alone swells the static cell by 0.71% in volume. The heat capacity at constant pressure adds T·V·α·C·α, which is 0.1829 k per atom at 300 K.

| T (K) | γ = αBV/Cv | α along a (10⁻⁶/K) | along b | along c | α volume | Volume over the static one (%) | Cp (J/(K mol of atoms)) |
| --- | --- | --- | --- | --- | --- | --- | --- |
| 30 | 2.725 | −3.69 | 34.76 | 32.25 | 53.04 | 0.789 | 5.899 |
| 40 | 2.406 | −4.58 | 42.97 | 38.68 | 64.85 | 0.848 | 8.193 |
| 50 | 2.195 | −4.71 | 48.63 | 43.02 | 73.59 | 0.918 | 10.220 |
| 75 | 1.875 | −3.75 | 56.67 | 49.32 | 87.65 | 1.121 | 14.329 |
| 100 | 1.703 | −2.46 | 60.55 | 52.55 | 95.63 | 1.351 | 17.306 |
| 125 | 1.601 | −1.39 | 62.67 | 54.40 | 100.51 | 1.597 | 19.439 |
| 150 | 1.537 | −0.57 | 63.93 | 55.55 | 103.66 | 1.852 | 20.980 |
| 200 | 1.467 | 0.47 | 65.29 | 56.82 | 107.28 | 2.381 | 22.980 |
| 250 | 1.431 | 1.06 | 65.96 | 57.46 | 109.16 | 2.922 | 24.200 |
| 300 | 1.411 | 1.42 | 66.33 | 57.82 | 110.25 | 3.471 | 25.033 |
| 350 | 1.398 | 1.65 | 66.56 | 58.05 | 110.93 | 4.024 | 25.660 |
| 400 | 1.390 | 1.80 | 66.72 | 58.19 | 111.38 | 4.580 | 26.168 |
| 450 | 1.384 | 1.91 | 66.82 | 58.30 | 111.70 | 5.138 | 26.603 |

Under 30 K the mesh is too coarse for the few modes that count. By 500 K the strain from warming has passed 1.7% in the mean or 3% in one direction, and a theory of first order gives no value.

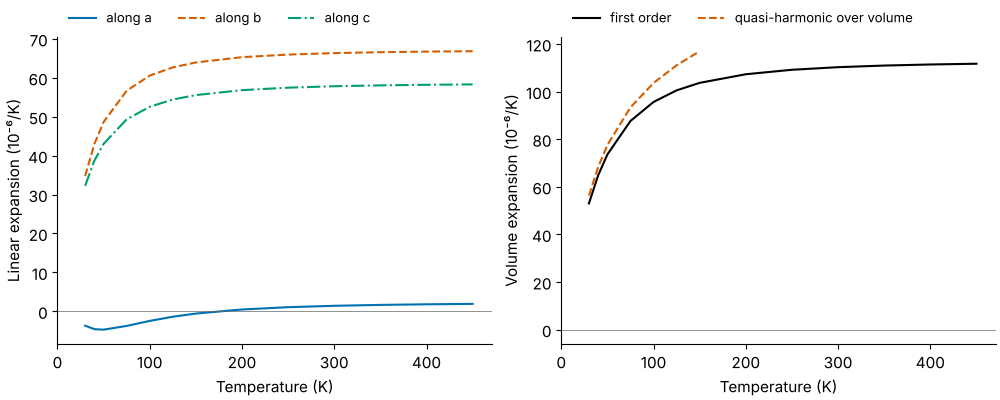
The coefficients of thermal expansion of S1, along the conventional cell's axes to first order (left) and of its volume (right). The first-order curves end before the strain from warming passes 1.7% in the mean or 3% in one direction. The quasi-harmonic curve ends where its least free energy leaves the volumes in the fit, or at 1,000 K.

### The quasi-harmonic approximation over volume

At each of these volumes the cell's shape and the atoms were relaxed in the static potential, and the phonons were calculated again. Energies are in meV per atom, the static one being measured from the static minimum.

| Change (%) | Volume (Å³/atom) | Static energy | Static pressure (GPa) | Lowest mode (THz) | Mean (THz) | Phonons' free energy at 0 K | 300 K | 600 K | 900 K | In the fit |
| --- | --- | --- | --- | --- | --- | --- | --- | --- | --- | --- |
| −3.5 | 28.014 | 2.12 | 0.706 | 0.11 | 4.683 | 29.05 | −37.48 | −186.18 | −374.64 | yes |
| −2.0 | 28.449 | 0.66 | 0.375 | 0.08 | 4.619 | 28.66 | −39.24 | −189.61 | −379.76 | yes |
| −1.0 | 28.739 | 0.16 | 0.179 | 0.07 | 4.583 | 28.43 | −40.17 | −191.43 | −382.48 | yes |
| 0.0 | 29.030 | 0.00 | 0.000 | 0.05i | 4.546 | 28.20 | −41.21 | −193.47 | −385.54 | yes |
| 1.0 | 29.320 | 0.15 | −0.165 | 0.10i | 4.511 | 27.99 | −42.31 | −195.64 | −388.77 | yes |
| 2.0 | 29.610 | 0.59 | −0.317 | 0.14i | 4.478 | 27.78 | −43.40 | −197.76 | −391.94 | yes |
| 3.5 | 30.046 | 1.74 | −0.522 | 0.29i | 4.432 | 27.49 | −44.81 | −200.44 | −395.85 | no |
| 5.0 | 30.481 | 3.41 | −0.705 | 0.50i | 4.377 | 27.17 | −44.44 | −198.50 | −391.92 | no |
| 7.0 | 31.062 | 6.32 | −0.895 | 0.69i | 4.315 | 26.82 | −44.24 | −197.01 | −388.76 | no |
| 9.5 | 31.787 | 10.93 | −1.131 | 0.63i | 4.267 | 26.49 | −48.16 | −206.04 | −403.38 | no |

Modes that are imaginary or under 0.1 THz are left out of the sums, and take their entropy with them. So the fit uses the longest run of volumes round the static one in which a real lowest mode keeps a third of its frequency, the share that is left out changes by under 0.05%, the cell relaxed, and the results lie on smooth curves.

The static energy is fitted by a third-order Birch–Murnaghan curve, which gives the calculated pressures within 0.01 GPa, and the phonons' free energy by a parabola, which misses it at 300 K by at most 0.105 meV per atom. Their sum F is least at the equilibrium volume. There B = V·∂²F/∂V², α = (∂s/∂V)/B with s the entropy, and Cp = Cv + T·V·B·α².

| T (K) | Volume (Å³/atom) | B (GPa) | α volume (10⁻⁶/K) | The same to first order | Cp (J/(K mol of atoms)) |
| --- | --- | --- | --- | --- | --- |
| 0 | 29.2318 | 17.0 | 0.0 | 0.0 | 0.000 |
| 50 | 29.2961 | 16.4 | 77.5 | 73.6 | 10.276 |
| 75 | 29.3592 | 16.1 | 93.4 | 87.6 | 14.348 |
| 100 | 29.4318 | 15.7 | 103.6 | 95.6 | 17.291 |
| 125 | 29.5108 | 15.4 | 111.0 | 100.5 | 19.396 |
| 150 | 29.5951 | 15.0 | 117.0 | 103.7 | 20.915 |

By 200 K the least free energy has left the volumes in the fit, and no value is given.

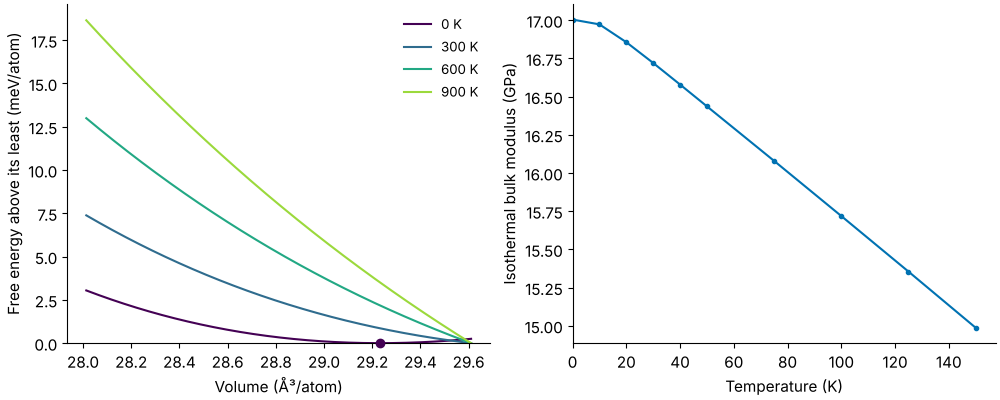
The fitted quasi-harmonic free energy of S1 against volume, each curve measured from its own lowest value, with a dot on each minimum that lies inside the range (left). The bulk modulus is the curvature at the minimum (right).

### Error bars

The first-order calculation was repeated with a supercell of 88 atoms, a mesh of 8×8×4 and strains of ±1.0%. Its lowest mode is 0.17 THz. At 300 K the two runs give the following.

| Run | α along a (10⁻⁶/K) | along b | along c | α volume | γ = αBV/Cv | Static B (GPa) | Cp (J/(K mol of atoms)) | Entropy (J/(K mol of atoms)) |
| --- | --- | --- | --- | --- | --- | --- | --- | --- |
| Main | 1.42 | 66.33 | 57.82 | 110.25 | 1.41 | 17.21 | 25.03 | 39.70 |
| Repeated | 2.02 | 66.25 | 59.41 | 108.83 | 1.39 | 17.24 | 25.08 | 39.78 |

The route over volume ends at 150 K, so the two theories' difference there is carried to 300 K in proportion to the temperature.

The potential was tested against r²SCAN+rVV10 in a cell of 22 atoms of S1, at rest and with every atom moved at random by about 0.06 Å along each axis, one way and then the opposite way. The part of the forces that changes sign is harmonic, and the part that keeps its sign is anharmonic.

| Part | DFT's rms force (eV/Å) | The potential's over DFT's, by least squares | Rms miss |
| --- | --- | --- | --- |
| Harmonic | 0.6968 | 1.04 | 4% |
| Anharmonic | 0.1986 | 1.03 | 3% |

Scaling each set of constants to match DFT gives a further row. The expansion goes as the cubic constants over the square of the harmonic ones, γ as their plain ratio, B as the harmonic ones, and the entropy as −1.5R times their logarithm.

| Value | Source | Arithmetic | Change |
| --- | --- | --- | --- |
| Volume expansion, first order (10⁻⁶/K) | supercell, mesh and strain | 108.83 − 110.25 | −1.42 |
| Volume expansion, first order (10⁻⁶/K) | the two theories | (116.96 − 103.66) × 300/150 | 26.60 |
| Volume expansion, first order (10⁻⁶/K) | the potential against DFT | 110.25 × (1.04²/1.03 − 1) | 5.52 |
| Grüneisen parameter, αBV/Cv | supercell, mesh and strain | 1.39 − 1.41 | −0.02 |
| Grüneisen parameter, αBV/Cv | the two theories | 26.60 × 0.0128, which is BV/Cv in 10⁶ K | 0.34 |
| Grüneisen parameter, αBV/Cv | the potential against DFT | 1.41 × (1.04/1.03 − 1) | 0.01 |
| Cp (J/(K mol of atoms)) | supercell, mesh and strain | 25.08 − 25.03 | 0.05 |
| Cp (J/(K mol of atoms)) | the expansion's bar | 2 × 27.20/152.81 × 1.52, which is Cp − Cv; 152.81 is the sum of the principal expansions without their signs | 0.54 |
| Vibrational entropy (J/(K mol of atoms)) | supercell, mesh and strain | 39.78 − 39.70 | 0.08 |
| Vibrational entropy (J/(K mol of atoms)) | the potential against DFT | 1.5R × ln 1.04 | 0.49 |
| Static bulk modulus (GPa) | supercell, mesh and strain | 17.24 − 17.21 | 0.03 |
| Static bulk modulus (GPa) | the potential against DFT | 17.21 × (1/1.04 − 1) | −0.66 |

A value's bar is the root of the sum of the squares of its changes, and at least one in the last place that is printed.

## The polymorph's values

| At 300 K | Value | Error bar | The bar covers |
| --- | --- | --- | --- |
| Volume expansion, first order (10⁻⁶/K) | 110.2 | ±27.2 | supercell, mesh and strain; the two theories; the potential against DFT |
| Grüneisen parameter, αBV/Cv | 1.41 | ±0.34 | supercell, mesh and strain; the two theories; the potential against DFT |
| Cp (J/(K mol of atoms)) | 25.03 | ±0.54 | supercell, mesh and strain; the expansion's bar |
| Vibrational entropy (J/(K mol of atoms)) | 39.70 | ±0.50 | supercell, mesh and strain; the potential against DFT |
| Static bulk modulus (GPa) | 17.2 | ±0.7 | supercell, mesh and strain; the potential against DFT |
| Cp (J/(g K)) | 0.391 | ±0.008 | supercell, mesh and strain; the expansion's bar |
| Debye temperature of the hot limit, from the mean square frequency (K) | 334 | not calculated | nothing |

The linear expansion of S1 at 300 K, to first order and in 10⁻⁶/K, is:

| Run | Along a | Along b | Along c | Least principal value | Middle | Greatest |
| --- | --- | --- | --- | --- | --- | --- |
| Main | 1.4 | 66.3 | 57.8 | −21.3 | 65.2 | 66.3 |
| Repeated with other settings | 2.0 | 66.2 | 59.4 | −28.0 | 66.2 | 70.5 |

As a test, six supercells were drawn from the harmonic phonons' own distribution of displacements, with zero-point motion. This is the rms force that the harmonic constants miss in them, as a share of the whole, at the first of 100, 300 and 600 K where it passes 40%. A large share need not shift an element's mean frequency much.

| T (K) | All atoms of S1 | Cl | Sr | Rh | Cs |
| --- | --- | --- | --- | --- | --- |
| 300 | 37% | 37% | 54% | 19% | 57% |
| 600 | 71% | 70% | 79% | 25% | 90% |

No bar covers anharmonicity beyond the quasi-harmonic level or the functional's error. The test against DFT enters only as overall ratios of the forces in a fixed cell, and strains nothing, so the potential's error can be far over these bars, most of all in the bulk modulus. With the force constants interpolated between the supercell's own wave vectors, S1 has imaginary modes down to 0.04i THz, which are left out of any sum that meets them. They may be artefacts of that interpolation. In S1 71% of the rms force at 600 K isn't harmonic, so its values at that temperature and above are rough. For Cs in S1 57% of the rms force isn't harmonic at 300 K, so that element's motion is rough from there. No separate long-range electric term is added to the phonons, so the splitting of longitudinal from transverse optical modes is missing at Γ and rough near it. Values above room temperature assume that the phase survives.
